# Isotope shifts of the vibrations: Sr5Ti9Hg3PbO27, polymorph F3

The nominal charges in Sr5Ti9Hg3PbO27 are Sr +2, Ti +4, Hg +2, Pb +2 and O -2.

## Ordering F3-13 (P1)

It stands for 53% of the polymorph at 300 K. Its modes are its own, so what follows isn't averaged with other orderings.

The modes are from r²SCAN+rVV10, in our DFT code.

Changing an isotope changes the masses and leaves the force constants alone, so the shifts show which atoms each line belongs to. The dynamical matrix was built again from the force constants that were calculated for the vibrations at Γ, with each of the elements below in turn given another mass, and modes were paired by the overlap of their eigenvectors. A star marks a pair whose squared overlap is under 0.7, where the new mass mixes neighbouring modes and the shift means little. The masses are physical constants.

| Element | Usual mass (amu) | Substituted mass (amu) |
| --- | --- | --- |
| O | 15.999 | 17.999 |
| Ti | 47.867 | 49.945 |
| Sr | 87.620 | 85.909 |

| cm⁻¹ | Symmetry | O's share (%), and shift with ¹⁸O (cm⁻¹) | Ti's share (%), and shift with ⁵⁰Ti (cm⁻¹) | Sr's share (%), and shift with ⁸⁶Sr (cm⁻¹) |
| --- | --- | --- | --- | --- |
| 37.4 | A | 16, -0.37 | 5, -0.04 | 2, 0.01 |
| 50.8 | A | 8, -0.26 | 4, -0.04 | 2, 0.01 |
| 57.3 | A | 8, -0.28 | 5, -0.06 | 3, 0.01 |
| 58.5 | A | 2, -0.07 | 3, -0.04 | 1, 0.01 |
| 62.3 | A | 4, -0.14 | 4, -0.05 | 2, 0.01 |
| 64.4 | A | 1, -0.06 | 2, -0.03 | 1, 0.01 |
| 65.8 | A | 15, -0.60 | 7, -0.10 | 17, 0.11 |
| 69.5 | A | 2, -0.08 | 2, -0.03 | 0, 0.00 |
| 72.6 | A | 13, -0.56 | 6, -0.10 | 14, 0.10 |
| 80.2 | A | 6, -0.32 | 13, -0.22 | 13, 0.10 |
| 86.8 | A | 16, -0.87 | 14, -0.25 | 19, 0.16 |
| 91.6 | A | 14, -0.80 | 9, -0.19 | 19, 0.17 |
| 94.9 | A | 30, -1.71 | 18, -0.37 | 31, 0.28 |
| 98.6 | A | 21, -1.30 | 9, -0.20 | 54, 0.53 |
| 103.0 | A | 20, -1.49 | 11, -0.25 | 65, 0.66 |
| 105.8 | A | 33, -2.12 | 10, -0.24 | 51, 0.52 |
| 108.1 | A | 13, -0.84 | 11, -0.25 | 74, 0.79 |
| 110.3 | A | 15, -1.05 | 17, -0.40 | 64, 0.70 |
| 118.2 | A | 15, -1.31 | 8, -0.20 | 74, 0.85 |
| 119.9 | A | 14, -1.02 | 14, -0.36 | 71, 0.84 |
| 123.0 | A | 23, -2.42* | 12, -0.35 | 63, 0.72 |
| 124.5 | A | 30, -1.65* | 12, -0.31 | 54, 0.70 |
| 125.5 | A | 15, -1.24 | 13, -0.35 | 65, 0.80 |
| 129.4 | A | 24, -2.16 | 18, -0.53 | 54, 0.68 |
| 132.7 | A | 20, -1.46 | 15, -0.42 | 63, 0.83 |
| 135.0 | A | 12, -1.39 | 11, -0.36 | 75, 0.98 |
| 138.4 | A | 39, -3.00 | 25, -0.67 | 34, 0.50 |
| 140.0 | A | 41, -3.16 | 11, -0.34 | 47, 0.65 |
| 148.0 | A | 61, -5.14 | 14, -0.47 | 23, 0.35 |
| 151.2 | A | 63, -5.48 | 13, -0.44 | 22, 0.33 |
| 153.5 | A | 66, -5.64 | 10, -0.34 | 22, 0.34 |
| 157.6 | A | 58, -5.41 | 27, -0.93 | 13, 0.20 |
| 162.9 | A | 31, -3.27 | 32, -1.07 | 33, 0.53 |
| 167.3 | A | 55, -5.25 | 23, -0.86 | 20, 0.34 |
| 171.2 | A | 36, -3.58* | 58, -2.23 | 5, 0.08 |
| 171.8 | A | 62, -7.08* | 18, -0.64 | 19, 0.33 |
| 176.0 | A | 45, -5.98* | 40, -1.53 | 14, 0.24 |
| 177.5 | A | 56, -3.67* | 26, -0.77 | 17, 0.31 |
| 184.4 | A | 75, -8.21* | 16, -0.81* | 9, 0.16 |
| 185.0 | A | 68, -6.68* | 26, -0.86* | 4, 0.07 |
| 187.6 | A | 56, -5.86 | 27, -1.06 | 17, 0.32 |
| 193.8 | A | 60, -7.02 | 24, -1.04 | 15, 0.29 |
| 196.5 | A | 39, -4.07* | 47, -1.89 | 12, 0.23 |
| 199.1 | A | 70, -8.58* | 15, -0.65 | 14, 0.28 |
| 204.3 | A | 42, -4.72 | 45, -2.03 | 11, 0.23 |
| 205.5 | A | 65, -9.01* | 28, -1.32 | 6, 0.13 |
| 206.9 | A | 72, -8.52 | 20, -0.86 | 8, 0.16 |
| 208.5 | A | 54, -6.21* | 37, -1.48 | 7, 0.14 |
| 213.3 | A | 50, -5.51 | 39, -1.69 | 9, 0.19 |
| 224.0 | A | 60, -8.37 | 24, -1.16 | 15, 0.31 |
| 225.7 | A | 52, -6.60 | 35, -1.68 | 11, 0.28 |
| 233.3 | A | 75, -9.84 | 21, -1.07 | 3, 0.06 |
| 237.0 | A | 83, -11.29 | 14, -0.77 | 2, 0.05 |
| 239.2 | A | 67, -9.45 | 27, -1.39 | 5, 0.12 |
| 244.1 | A | 65, -9.20 | 29, -1.53 | 5, 0.13 |
| 249.7 | A | 82, -11.82 | 11, -0.62 | 5, 0.13 |
| 255.3 | A | 65, -8.20* | 31, -1.76 | 3, 0.07 |
| 256.6 | A | 78, -11.82* | 19, -1.06 | 3, 0.08 |
| 258.3 | A | 85, -13.95* | 13, -0.73 | 2, 0.05 |
| 262.6 | A | 72, -11.24 | 26, -1.46 | 2, 0.06 |
| 267.1 | A | 70, -11.05 | 28, -1.68 | 2, 0.04 |
| 273.6 | A | 60, -8.32* | 38, -2.11 | 2, 0.04 |
| 275.5 | A | 78, -13.76* | 19, -1.09 | 3, 0.07 |
| 276.0 | A | 79, -12.65 | 19, -1.13 | 2, 0.04 |
| 282.6 | A | 66, -10.99 | 30, -2.10 | 2, 0.06 |
| 284.3 | A | 60, -8.85 | 37, -1.94 | 2, 0.05 |
| 292.0 | A | 57, -9.88 | 39, -2.38 | 2, 0.07 |
| 299.1 | A | 46, -7.11 | 53, -3.14 | 1, 0.03 |
| 303.9 | A | 50, -9.60* | 46, -3.05 | 3, 0.09 |
| 307.3 | A | 52, -9.86* | 45, -2.86 | 2, 0.07 |
| 314.8 | A | 67, -12.72 | 30, -2.25 | 1, 0.02 |
| 317.3 | A | 61, -11.45* | 36, -2.50 | 2, 0.06 |
| 319.6 | A | 65, -11.15* | 34, -2.04 | 1, 0.04 |
| 325.3 | A | 71, -13.92 | 27, -2.07 | 1, 0.05 |
| 331.8 | A | 60, -11.35* | 37, -2.45 | 2, 0.07 |
| 336.0 | A | 54, -10.81 | 45, -3.31 | 1, 0.03 |
| 340.2 | A | 63, -11.94 | 36, -2.53 | 1, 0.02 |
| 346.0 | A | 70, -14.54* | 29, -2.20 | 0, 0.01 |
| 347.9 | A | 76, -15.22* | 23, -1.74 | 1, 0.02 |
| 355.0 | A | 59, -13.11* | 39, -2.93 | 1, 0.04 |
| 359.7 | A | 54, -8.62* | 45, -3.62 | 1, 0.03 |
| 362.3 | A | 66, -15.28* | 33, -2.96 | 1, 0.03 |
| 363.5 | A | 83, -19.24* | 16, -1.63* | 1, 0.02 |
| 365.9 | A | 62, -13.75* | 37, -2.28* | 1, 0.02 |
| 369.9 | A | 51, -9.18* | 47, -3.39 | 1, 0.03 |
| 372.0 | A | 58, -13.27* | 40, -3.09 | 1, 0.05 |
| 375.4 | A | 54, -11.42* | 44, -3.47 | 1, 0.05 |
| 383.3 | A | 61, -14.80 | 37, -3.14 | 1, 0.04 |
| 392.2 | A | 65, -14.78 | 33, -2.74 | 1, 0.02 |
| 398.8 | A | 78, -19.01 | 21, -1.96 | 0, 0.02 |
| 402.1 | A | 83, -17.78* | 16, -1.09 | 0, 0.02 |
| 409.0 | A | 91, -20.71 | 8, -0.64 | 0, 0.01 |
| 418.6 | A | 83, -19.38 | 16, -1.42 | 1, 0.03 |
| 422.2 | A | 84, -20.84 | 15, -1.55 | 0, 0.01 |
| 425.7 | A | 74, -18.24* | 25, -1.88 | 1, 0.04 |
| 428.3 | A | 80, -18.65* | 18, -1.58 | 1, 0.02 |
| 437.8 | A | 82, -18.58* | 17, -1.42 | 1, 0.03 |
| 439.5 | A | 93, -23.91 | 6, -0.49 | 0, 0.01 |
| 449.0 | A | 91, -22.37 | 8, -0.70 | 0, 0.01 |
| 456.5 | A | 87, -21.99* | 12, -1.14 | 0, 0.01 |
| 457.6 | A | 90, -23.73* | 9, -0.85 | 1, 0.02 |
| 464.3 | A | 90, -23.71 | 9, -0.91 | 1, 0.02 |
| 467.1 | A | 88, -23.82 | 12, -1.14 | 0, 0.02 |
| 468.7 | A | 91, -23.65 | 9, -0.84 | 0, 0.01 |
| 477.7 | A | 87, -23.11 | 12, -1.16 | 0, 0.02 |
| 481.4 | A | 89, -24.65 | 11, -1.09 | 0, 0.01 |
| 484.3 | A | 85, -23.76* | 14, -1.45 | 0, 0.02 |
| 486.4 | A | 91, -24.12* | 9, -0.81 | 0, 0.01 |
| 492.9 | A | 87, -24.66 | 12, -1.27 | 0, 0.01 |
| 496.7 | A | 90, -24.80 | 10, -0.93 | 0, 0.01 |
| 502.2 | A | 93, -26.71 | 6, -0.67 | 0, 0.00 |
| 506.8 | A | 94, -27.21 | 6, -0.60 | 0, 0.00 |
| 516.5 | A | 91, -26.98 | 8, -0.94 | 0, 0.01 |
| 519.3 | A | 90, -27.69 | 10, -1.30 | 0, 0.01 |
| 524.3 | A | 83, -24.24 | 17, -1.61 | 0, 0.01 |
| 533.2 | A | 95, -28.68 | 5, -0.59 | 0, 0.00 |
| 534.7 | A | 86, -25.92 | 14, -1.51 | 0, 0.01 |
| 539.0 | A | 93, -28.89 | 7, -0.91 | 0, 0.01 |
| 541.9 | A | 90, -27.33 | 10, -1.03 | 0, 0.01 |
| 544.8 | A | 82, -25.77 | 17, -1.90 | 0, 0.01 |
| 550.1 | A | 78, -22.89 | 22, -2.37 | 0, 0.01 |
| 555.9 | A | 85, -26.64 | 15, -1.70 | 0, 0.01 |
| 561.4 | A | 79, -23.88 | 21, -2.22 | 0, 0.01 |
| 565.2 | A | 80, -24.53 | 20, -2.17 | 0, 0.02 |
| 728.1 | A | 92, -38.03 | 8, -1.19 | 0, 0.01 |
| 758.6 | A | 93, -40.56 | 6, -1.05 | 0, 0.03 |
| 766.5 | A | 94, -40.79 | 6, -0.84 | 0, 0.03 |
| 776.2 | A | 92, -40.60 | 8, -1.24 | 0, 0.02 |
| 789.2 | A | 94, -42.04 | 6, -0.96 | 0, 0.02 |
| 806.0 | A | 94, -43.32 | 5, -0.88 | 0, 0.01 |
| 817.0 | A | 96, -44.51 | 4, -0.73 | 0, 0.01 |
| 827.6 | A | 96, -45.25 | 4, -0.69 | 0, 0.00 |

For a small change of mass, or a mode that the element dominates, and unless the mode mixes with a near one of its own symmetry, a shift is close to ω[√(1 − s(1 − m/m′)) − 1], where m and m′ are the two masses and s is the element's share of the kinetic energy. That is exact for a diatomic molecule, and for any mode to first order in the change of mass. For the mode at 828 cm⁻¹ (A) with ¹⁸O that is 827.6 × [√(1 − 0.959 × 0.1111) − 1] = -45.33 cm⁻¹, against -45.25 from the whole matrix. The shifts are harmonic, and leave out the change of volume and the disorder of a mixture of isotopes.

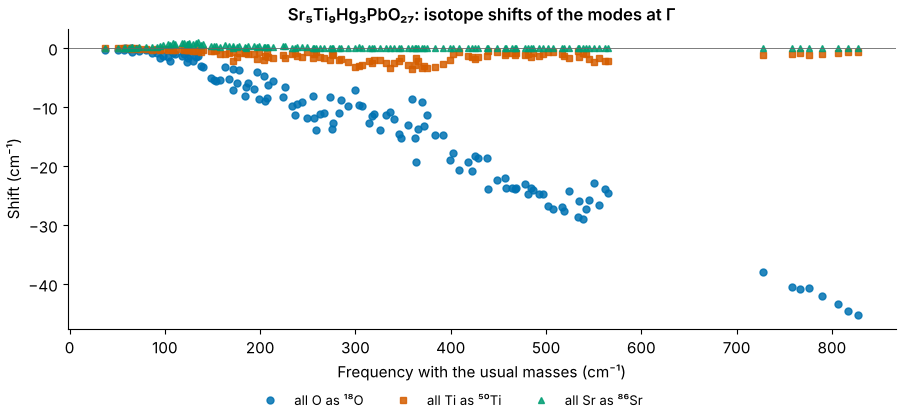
How far each real mode at Γ of ordering F3-13 (P1) moves when all atoms of one element are given another isotope's mass.

## Ordering F3-1 (P1)

It stands for 42% of the polymorph at 300 K. Its modes are its own, so what follows isn't averaged with other orderings.

The modes are from r²SCAN+rVV10, in our DFT code.

Changing an isotope changes the masses and leaves the force constants alone, so the shifts show which atoms each line belongs to. The dynamical matrix was built again from the force constants that were calculated for the vibrations at Γ, with each of the elements below in turn given another mass, and modes were paired by the overlap of their eigenvectors. A star marks a pair whose squared overlap is under 0.7, where the new mass mixes neighbouring modes and the shift means little. The masses are physical constants.

| Element | Usual mass (amu) | Substituted mass (amu) |
| --- | --- | --- |
| O | 15.999 | 17.999 |
| Ti | 47.867 | 49.945 |
| Sr | 87.620 | 85.909 |

| cm⁻¹ | Symmetry | O's share (%), and shift with ¹⁸O (cm⁻¹) | Ti's share (%), and shift with ⁵⁰Ti (cm⁻¹) | Sr's share (%), and shift with ⁸⁶Sr (cm⁻¹) |
| --- | --- | --- | --- | --- |
| 55.7 | A | 7, -0.26 | 3, -0.04 | 2, 0.01 |
| 57.2 | A | 1, -0.04 | 3, -0.04 | 1, 0.01 |
| 59.7 | A | 2, -0.08 | 6, -0.08 | 3, 0.02 |
| 62.6 | A | 3, -0.12 | 4, -0.06 | 6, 0.04 |
| 64.9 | A | 7, -0.28 | 3, -0.04 | 4, 0.02 |
| 67.3 | A | 5, -0.21 | 6, -0.09 | 12, 0.08 |
| 70.3 | A | 8, -0.35 | 5, -0.08 | 10, 0.07 |
| 71.7 | A | 8, -0.33 | 3, -0.05 | 7, 0.05 |
| 77.3 | A | 8, -0.36 | 7, -0.11 | 12, 0.09 |
| 80.9 | A | 9, -0.45 | 10, -0.18 | 10, 0.08 |
| 88.6 | A | 13, -0.71 | 10, -0.19 | 15, 0.13 |
| 90.9 | A | 10, -0.59 | 15, -0.30 | 23, 0.21 |
| 96.0 | A | 21, -1.34 | 12, -0.26 | 53, 0.50 |
| 99.0 | A | 21, -1.33 | 7, -0.16 | 63, 0.61 |
| 102.2 | A | 19, -1.25 | 16, -0.36 | 62, 0.62 |
| 105.7 | A | 20, -1.27 | 7, -0.17 | 65, 0.68 |
| 110.8 | A | 21, -1.22* | 14, -0.36 | 62, 0.68 |
| 111.2 | A | 28, -2.22* | 9, -0.20 | 50, 0.55 |
| 118.3 | A | 12, -0.97 | 6, -0.15 | 81, 0.94 |
| 122.2 | A | 18, -1.45 | 8, -0.21 | 73, 0.88 |
| 125.6 | A | 19, -2.02* | 19, -0.54 | 56, 0.66 |
| 126.3 | A | 20, -1.13* | 6, -0.17 | 73, 0.94 |
| 128.4 | A | 13, -1.18 | 5, -0.14 | 79, 1.00 |
| 130.6 | A | 14, -1.38 | 12, -0.34 | 71, 0.91 |
| 135.1 | A | 18, -1.29* | 14, -0.44 | 67, 0.85 |
| 137.2 | A | 57, -4.75* | 11, -0.36 | 30, 0.42 |
| 139.8 | A | 39, -3.18 | 34, -0.96 | 24, 0.38 |
| 143.3 | A | 44, -3.43 | 15, -0.47 | 38, 0.54 |
| 146.7 | A | 54, -4.45 | 15, -0.44 | 29, 0.44 |
| 153.7 | A | 69, -6.23 | 14, -0.50 | 16, 0.24 |
| 157.7 | A | 54, -5.01 | 20, -0.70 | 24, 0.37 |
| 162.2 | A | 60, -6.37 | 24, -0.93 | 14, 0.23 |
| 164.9 | A | 53, -5.70* | 24, -0.81 | 20, 0.32 |
| 166.4 | A | 46, -3.65 | 19, -0.66 | 32, 0.52 |
| 172.1 | A | 56, -5.36 | 28, -1.30 | 15, 0.24 |
| 173.6 | A | 41, -4.09 | 44, -1.26 | 14, 0.26 |
| 176.6 | A | 27, -3.26 | 56, -2.10 | 13, 0.22 |
| 181.1 | A | 68, -6.91* | 14, -0.56 | 17, 0.30 |
| 183.6 | A | 79, -8.20* | 13, -0.55 | 7, 0.12 |
| 185.9 | A | 71, -7.82 | 18, -0.75 | 10, 0.19 |
| 187.8 | A | 65, -6.74 | 23, -0.95 | 11, 0.21 |
| 190.1 | A | 59, -6.44 | 32, -1.24 | 7, 0.14 |
| 195.3 | A | 60, -6.85 | 28, -1.18 | 10, 0.19 |
| 197.2 | A | 32, -3.84 | 54, -2.26 | 10, 0.20 |
| 202.7 | A | 53, -6.84 | 35, -1.56 | 12, 0.25 |
| 205.7 | A | 59, -6.93 | 34, -1.50 | 5, 0.11 |
| 206.8 | A | 69, -8.03 | 25, -1.07 | 5, 0.11 |
| 210.4 | A | 60, -7.32 | 25, -1.09 | 14, 0.28 |
| 216.1 | A | 50, -5.90 | 40, -1.77 | 8, 0.18 |
| 221.3 | A | 55, -7.01 | 32, -1.43 | 12, 0.27 |
| 224.8 | A | 63, -8.09 | 32, -1.50 | 4, 0.08 |
| 233.7 | A | 83, -11.12 | 15, -0.78 | 2, 0.04 |
| 235.8 | A | 79, -10.51 | 14, -0.76 | 6, 0.14 |
| 240.5 | A | 67, -10.93* | 25, -1.52 | 8, 0.19 |
| 241.8 | A | 72, -9.63* | 25, -1.23 | 1, 0.03 |
| 243.7 | A | 67, -8.63 | 28, -1.31 | 3, 0.08 |
| 254.4 | A | 67, -11.56* | 31, -1.83 | 2, 0.04 |
| 256.9 | A | 78, -11.92 | 18, -1.07 | 3, 0.08 |
| 257.8 | A | 80, -9.91* | 17, -0.80 | 2, 0.06 |
| 263.0 | A | 75, -12.24 | 24, -1.64 | 1, 0.02 |
| 266.2 | A | 50, -7.40* | 48, -2.36 | 2, 0.05 |
| 272.3 | A | 78, -12.28* | 20, -1.13 | 1, 0.02 |
| 272.9 | A | 69, -9.95* | 29, -1.81 | 1, 0.04 |
| 275.4 | A | 89, -14.94* | 9, -0.52 | 1, 0.02 |
| 284.3 | A | 80, -12.37 | 18, -0.99 | 2, 0.05 |
| 285.4 | A | 53, -8.98 | 44, -2.71 | 2, 0.06 |
| 296.2 | A | 39, -5.84* | 60, -3.81 | 1, 0.02 |
| 297.6 | A | 58, -11.93* | 38, -2.39 | 2, 0.07 |
| 303.2 | A | 56, -9.32* | 41, -2.53 | 1, 0.04 |
| 307.7 | A | 61, -11.71 | 36, -2.45 | 3, 0.09 |
| 313.1 | A | 59, -9.61 | 38, -2.34 | 3, 0.08 |
| 313.9 | A | 69, -13.01 | 28, -1.97 | 2, 0.05 |
| 320.2 | A | 59, -11.21 | 40, -2.69 | 1, 0.02 |
| 328.2 | A | 54, -12.48* | 44, -3.28 | 1, 0.04 |
| 332.5 | A | 74, -14.11 | 25, -2.01* | 1, 0.02 |
| 333.3 | A | 60, -8.88* | 38, -2.22* | 1, 0.03 |
| 338.1 | A | 56, -10.02* | 42, -3.06 | 1, 0.03 |
| 340.3 | A | 68, -15.28* | 30, -2.13 | 1, 0.03 |
| 345.0 | A | 70, -14.13 | 29, -2.21 | 1, 0.02 |
| 353.2 | A | 83, -17.00 | 17, -1.41 | 1, 0.02 |
| 357.9 | A | 65, -15.88* | 34, -3.16 | 1, 0.02 |
| 360.3 | A | 49, -10.30* | 50, -3.48* | 1, 0.03 |
| 362.4 | A | 73, -14.21* | 26, -1.63 | 0, 0.02 |
| 363.6 | A | 46, -9.97* | 53, -4.04 | 1, 0.04 |
| 369.6 | A | 59, -12.86* | 39, -3.12 | 1, 0.03 |
| 372.5 | A | 62, -13.24* | 36, -3.01 | 1, 0.04 |
| 376.8 | A | 55, -11.94 | 44, -3.29 | 1, 0.02 |
| 388.3 | A | 67, -16.34 | 32, -2.82 | 1, 0.04 |
| 393.2 | A | 78, -18.10 | 20, -1.67 | 1, 0.02 |
| 396.9 | A | 78, -16.71 | 21, -1.69 | 0, 0.02 |
| 402.5 | A | 69, -15.89 | 30, -2.41 | 1, 0.03 |
| 409.7 | A | 83, -19.85 | 16, -1.37 | 1, 0.02 |
| 416.5 | A | 83, -19.07 | 17, -1.37 | 1, 0.02 |
| 419.9 | A | 83, -19.64 | 16, -1.35 | 1, 0.02 |
| 424.2 | A | 84, -19.06 | 15, -1.24 | 1, 0.03 |
| 426.5 | A | 75, -17.52 | 24, -1.98 | 1, 0.03 |
| 437.1 | A | 92, -22.51 | 7, -0.64 | 0, 0.01 |
| 441.2 | A | 94, -23.59 | 5, -0.43 | 0, 0.01 |
| 450.2 | A | 91, -23.21 | 9, -0.81 | 0, 0.01 |
| 452.8 | A | 84, -21.21 | 15, -1.34 | 0, 0.02 |
| 456.3 | A | 92, -23.76 | 7, -0.70 | 0, 0.01 |
| 462.8 | A | 90, -23.58 | 9, -0.87 | 0, 0.01 |
| 468.6 | A | 86, -22.83 | 13, -1.30 | 1, 0.03 |
| 471.9 | A | 87, -23.39 | 13, -1.22 | 0, 0.02 |
| 479.1 | A | 93, -24.89 | 7, -0.66 | 0, 0.01 |
| 481.5 | A | 88, -24.39 | 11, -1.16 | 0, 0.01 |
| 484.5 | A | 88, -23.44 | 12, -1.09 | 0, 0.02 |
| 488.9 | A | 92, -26.03 | 7, -0.80 | 0, 0.01 |
| 493.1 | A | 84, -23.45 | 15, -1.50 | 0, 0.02 |
| 502.0 | A | 93, -26.76 | 7, -0.83 | 0, 0.01 |
| 503.5 | A | 87, -25.80 | 13, -1.36 | 0, 0.02 |
| 507.0 | A | 89, -23.91* | 11, -0.94 | 0, 0.01 |
| 515.9 | A | 89, -26.43 | 11, -1.18 | 0, 0.01 |
| 522.3 | A | 94, -27.63 | 6, -0.68 | 0, 0.00 |
| 526.9 | A | 85, -26.59* | 15, -1.82 | 0, 0.01 |
| 528.2 | A | 86, -24.94* | 13, -1.30 | 0, 0.01 |
| 536.0 | A | 97, -29.82 | 3, -0.51 | 0, 0.00 |
| 539.2 | A | 84, -25.97 | 16, -1.78 | 0, 0.01 |
| 542.6 | A | 78, -24.82* | 22, -2.33 | 0, 0.01 |
| 546.1 | A | 80, -22.13* | 20, -2.03 | 0, 0.02 |
| 551.8 | A | 89, -28.17* | 11, -1.28 | 0, 0.01 |
| 555.8 | A | 87, -26.23 | 13, -1.42 | 0, 0.01 |
| 565.6 | A | 83, -25.43 | 17, -1.82 | 0, 0.01 |
| 570.3 | A | 79, -25.14 | 20, -2.33 | 0, 0.02 |
| 724.0 | A | 92, -38.04 | 7, -1.10 | 0, 0.02 |
| 759.4 | A | 91, -39.74 | 8, -1.28 | 0, 0.03 |
| 769.7 | A | 94, -41.16 | 5, -0.83 | 0, 0.03 |
| 777.7 | A | 94, -41.46 | 6, -0.97 | 0, 0.01 |
| 793.6 | A | 92, -41.46 | 8, -1.25 | 0, 0.02 |
| 807.0 | A | 95, -43.50 | 5, -0.85 | 0, 0.01 |
| 821.6 | A | 95, -44.63 | 5, -0.77 | 0, 0.01 |
| 832.5 | A | 96, -45.44 | 4, -0.72 | 0, 0.01 |

For a small change of mass, or a mode that the element dominates, and unless the mode mixes with a near one of its own symmetry, a shift is close to ω[√(1 − s(1 − m/m′)) − 1], where m and m′ are the two masses and s is the element's share of the kinetic energy. That is exact for a diatomic molecule, and for any mode to first order in the change of mass. For the mode at 832 cm⁻¹ (A) with ¹⁸O that is 832.5 × [√(1 − 0.957 × 0.1111) − 1] = -45.52 cm⁻¹, against -45.44 from the whole matrix. The shifts are harmonic, and leave out the change of volume and the disorder of a mixture of isotopes.

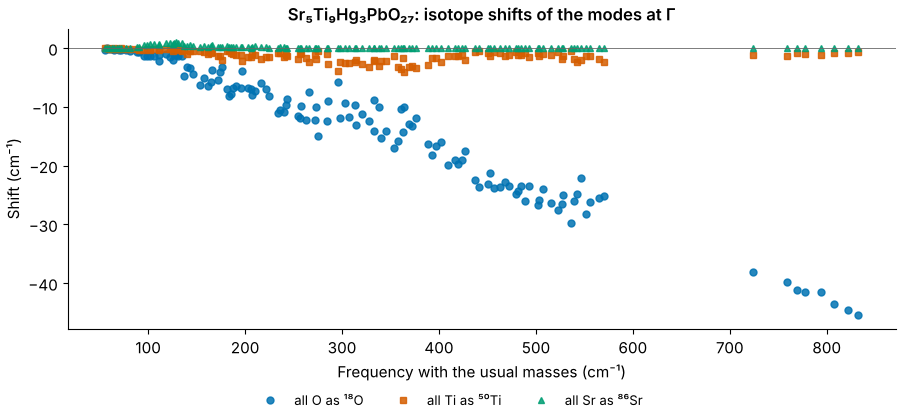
How far each real mode at Γ of ordering F3-1 (P1) moves when all atoms of one element are given another isotope's mass.
